# The melt: density, structure, diffusion and viscosity: In2Ni3Si3, polymorph S1

The nominal charges in In2Ni3Si3 are In +3, Ni +2 and Si -4.

Classical molecular dynamics of the melt in a learned interatomic potential, with diffusion from mean squared displacements and viscosity from the Green–Kubo relation. A melt has no memory of a polymorph, so this holds for the composition. The box holds 384 atoms for 82 ps, so the melt cannot part into two liquids or lose a gas as a real one might, and diffusion in so small a box is somewhat too slow. The nuclei are classical, and the potential has no explicit electrons.

A box of 384 atoms was melted at 1791 K and drawn out into a cube. Copies were run at 1.05, 1.2 and 1.35 times 1170 K, from which a slab of polymorph S1 showed signs of melting beside its melt in the runs on the crystal. The melting point may lie well below that. Each settled for 12 ps and was measured for 20 ps at zero pressure, and then ran for 50 ps at its mean volume with a weak thermostat. The time step was 3 fs.

A run is left out if it swelled to over 2.5 times the volume of the crystal at rest, as when something boils off, or if its volume drifted steadily by over 6% from the first three tenths of the measured stretch to the last three. So is any run hotter than one that swelled.

| T (K) | Volume over the crystal's | Drift (%) | Kept |
| --- | --- | --- | --- |
| 1230 | 1.12 ± 0.01 | 0.7 | yes |
| 1400 | 1.13 ± 0.01 | 0.6 | yes |
| 1580 | 1.15 ± 0.01 | 1.3 | yes |

## Density and heat capacity

The enthalpy is measured from the crystal at rest, whose volume is 15.08 Å³ per atom. Errors are from five blocks, and are doubled, since a melt's blocks are correlated. The density is 1.66054 × 61.246/V, where 61.246 is the mean atomic mass.

| T set (K) | T found (K) | Enthalpy (meV/atom) | V (Å³/atom) | Density (g/cm³) |
| --- | --- | --- | --- | --- |
| 1230 | 1242 | 505.5 ± 2.5 | 16.83 ± 0.04 | 6.042 ± 0.016 |
| 1400 | 1400 | 565.2 ± 5.7 | 17.03 ± 0.06 | 5.971 ± 0.022 |
| 1580 | 1573 | 619.3 ± 9.1 | 17.30 ± 0.12 | 5.880 ± 0.040 |

A melt that is still settling, or boiling, shows a drift. These are successive tenths of each measured stretch, as the enthalpy and V.

| Tenth | 1230 K | 1400 K | 1580 K |
| --- | --- | --- | --- |
| 1 | 506.4, 16.81 | 579.8, 17.03 | 621.0, 17.16 |
| 2 | 505.1, 16.79 | 556.9, 16.91 | 609.7, 17.19 |
| 3 | 510.8, 16.77 | 570.0, 17.00 | 612.1, 17.28 |
| 4 | 508.7, 16.77 | 577.1, 16.95 | 606.9, 17.14 |
| 5 | 508.3, 16.84 | 569.9, 16.97 | 621.7, 17.29 |
| 6 | 495.7, 16.83 | 554.9, 17.04 | 613.5, 17.20 |
| 7 | 496.8, 16.81 | 576.0, 17.14 | 622.4, 17.37 |
| 8 | 514.3, 16.95 | 553.8, 16.99 | 612.6, 17.31 |
| 9 | 507.9, 16.91 | 546.7, 17.10 | 633.8, 17.39 |
| 10 | 501.4, 16.85 | 566.6, 17.18 | 639.0, 17.62 |

A straight line's slope is Σ (T − T̄) y / Σ (T − T̄)², with the temperatures found, and its error is from the points' errors or their scatter, whichever is larger. With y = ln V the expansion is 4.49/54818 = 82 ± 22 × 10⁻⁶/K, and with y the enthalpy the heat capacity is 18811/54818 = 0.3432 meV/K per atom, or 3.98 ± 0.33 k.

## Structure

g(r) is the density of one element's atoms at a distance r from another's, over their mean density. It was gathered in steps of 0.05 Å, and is printed in steps of 0.1 Å from the first that isn't empty.

At 1230 K:

| r (Å) | Si–Si | Si–Ni | Si–In | Ni–Ni | Ni–In | In–In |
| --- | --- | --- | --- | --- | --- | --- |
| 1.95 | 0 | 0.08 | 0 | 0 | 0 | 0 |
| 2.05 | 0 | 0.91 | 0 | 0 | 0 | 0 |
| 2.15 | 0.11 | 3.44 | 0 | 0.07 | 0 | 0 |
| 2.25 | 0.58 | 6.08 | 0 | 0.46 | 0.03 | 0 |
| 2.35 | 1.32 | 6.40 | 0.02 | 1.45 | 0.19 | 0 |
| 2.45 | 1.94 | 4.95 | 0.09 | 2.72 | 0.60 | 0.02 |
| 2.55 | 2.19 | 3.36 | 0.31 | 3.38 | 1.04 | 0.15 |
| 2.65 | 2.10 | 2.15 | 0.57 | 3.23 | 1.25 | 0.53 |
| 2.75 | 1.92 | 1.37 | 0.82 | 2.69 | 1.18 | 1.43 |
| 2.85 | 1.76 | 0.92 | 0.95 | 2.00 | 0.99 | 2.45 |
| 2.95 | 1.57 | 0.70 | 0.95 | 1.44 | 0.79 | 3.26 |
| 3.05 | 1.45 | 0.57 | 0.92 | 1.12 | 0.59 | 3.71 |
| 3.15 | 1.41 | 0.51 | 0.87 | 0.90 | 0.48 | 3.57 |
| 3.25 | 1.34 | 0.49 | 0.79 | 0.73 | 0.41 | 3.32 |
| 3.35 | 1.33 | 0.49 | 0.70 | 0.69 | 0.35 | 2.87 |
| 3.45 | 1.39 | 0.54 | 0.66 | 0.77 | 0.33 | 2.47 |
| 3.55 | 1.40 | 0.63 | 0.62 | 0.84 | 0.31 | 2.22 |
| 3.65 | 1.43 | 0.73 | 0.58 | 0.96 | 0.31 | 1.97 |
| 3.75 | 1.51 | 0.85 | 0.55 | 1.16 | 0.31 | 1.76 |
| 3.85 | 1.46 | 0.99 | 0.54 | 1.39 | 0.33 | 1.62 |
| 3.95 | 1.42 | 1.14 | 0.54 | 1.53 | 0.37 | 1.43 |
| 4.05 | 1.38 | 1.30 | 0.52 | 1.74 | 0.40 | 1.33 |
| 4.15 | 1.36 | 1.42 | 0.52 | 1.92 | 0.46 | 1.27 |
| 4.25 | 1.34 | 1.53 | 0.54 | 2.02 | 0.50 | 1.17 |
| 4.35 | 1.37 | 1.57 | 0.56 | 1.97 | 0.57 | 1.15 |
| 4.45 | 1.40 | 1.60 | 0.58 | 1.87 | 0.61 | 1.13 |
| 4.55 | 1.37 | 1.61 | 0.62 | 1.69 | 0.70 | 1.13 |
| 4.65 | 1.33 | 1.59 | 0.64 | 1.51 | 0.73 | 1.07 |
| 4.75 | 1.25 | 1.53 | 0.67 | 1.34 | 0.78 | 1.11 |
| 4.85 | 1.13 | 1.47 | 0.70 | 1.24 | 0.79 | 1.11 |
| 4.95 | 1.05 | 1.35 | 0.70 | 1.09 | 0.84 | 1.15 |
| 5.05 | 0.98 | 1.26 | 0.72 | 1.02 | 0.81 | 1.18 |
| 5.15 | 0.95 | 1.17 | 0.71 | 0.94 | 0.83 | 1.21 |
| 5.25 | 0.95 | 1.11 | 0.70 | 0.90 | 0.77 | 1.23 |
| 5.35 | 0.95 | 1.09 | 0.72 | 0.85 | 0.79 | 1.28 |
| 5.45 | 0.99 | 1.08 | 0.73 | 0.88 | 0.75 | 1.32 |
| 5.55 | 1.06 | 1.08 | 0.75 | 0.89 | 0.75 | 1.30 |
| 5.65 | 1.09 | 1.12 | 0.76 | 0.93 | 0.75 | 1.37 |
| 5.75 | 1.11 | 1.12 | 0.79 | 0.99 | 0.72 | 1.39 |
| 5.85 | 1.17 | 1.15 | 0.82 | 1.09 | 0.73 | 1.40 |
| 5.95 | 1.20 | 1.19 | 0.82 | 1.17 | 0.73 | 1.43 |

At 1400 K:

| r (Å) | Si–Si | Si–Ni | Si–In | Ni–Ni | Ni–In | In–In |
| --- | --- | --- | --- | --- | --- | --- |
| 1.95 | 0 | 0.14 | 0 | 0 | 0 | 0 |
| 2.05 | 0.01 | 1.11 | 0 | 0.01 | 0 | 0 |
| 2.15 | 0.15 | 3.59 | 0 | 0.11 | 0 | 0 |
| 2.25 | 0.69 | 5.67 | 0 | 0.57 | 0.05 | 0 |
| 2.35 | 1.40 | 5.77 | 0.02 | 1.49 | 0.30 | 0 |
| 2.45 | 1.99 | 4.56 | 0.14 | 2.49 | 0.76 | 0.03 |
| 2.55 | 2.17 | 3.13 | 0.37 | 3.04 | 1.21 | 0.19 |
| 2.65 | 2.05 | 2.10 | 0.66 | 2.90 | 1.41 | 0.70 |
| 2.75 | 1.86 | 1.42 | 0.82 | 2.34 | 1.31 | 1.57 |
| 2.85 | 1.66 | 1.00 | 0.97 | 1.88 | 1.10 | 2.42 |
| 2.95 | 1.56 | 0.76 | 0.99 | 1.41 | 0.89 | 3.11 |
| 3.05 | 1.43 | 0.63 | 0.99 | 1.12 | 0.70 | 3.32 |
| 3.15 | 1.40 | 0.55 | 0.88 | 0.90 | 0.59 | 3.28 |
| 3.25 | 1.34 | 0.55 | 0.85 | 0.81 | 0.46 | 2.99 |
| 3.35 | 1.28 | 0.54 | 0.74 | 0.77 | 0.43 | 2.65 |
| 3.45 | 1.30 | 0.58 | 0.70 | 0.76 | 0.38 | 2.35 |
| 3.55 | 1.35 | 0.64 | 0.67 | 0.82 | 0.37 | 2.13 |
| 3.65 | 1.39 | 0.74 | 0.62 | 0.97 | 0.37 | 1.83 |
| 3.75 | 1.39 | 0.84 | 0.59 | 1.12 | 0.36 | 1.65 |
| 3.85 | 1.41 | 0.97 | 0.58 | 1.26 | 0.40 | 1.52 |
| 3.95 | 1.43 | 1.09 | 0.59 | 1.47 | 0.42 | 1.41 |
| 4.05 | 1.32 | 1.22 | 0.57 | 1.59 | 0.47 | 1.35 |
| 4.15 | 1.34 | 1.36 | 0.57 | 1.75 | 0.50 | 1.25 |
| 4.25 | 1.36 | 1.43 | 0.56 | 1.82 | 0.55 | 1.14 |
| 4.35 | 1.35 | 1.49 | 0.61 | 1.80 | 0.62 | 1.12 |
| 4.45 | 1.37 | 1.53 | 0.62 | 1.74 | 0.68 | 1.12 |
| 4.55 | 1.32 | 1.53 | 0.65 | 1.59 | 0.71 | 1.09 |
| 4.65 | 1.29 | 1.51 | 0.70 | 1.45 | 0.78 | 1.03 |
| 4.75 | 1.21 | 1.47 | 0.72 | 1.28 | 0.82 | 1.09 |
| 4.85 | 1.10 | 1.39 | 0.73 | 1.18 | 0.83 | 1.12 |
| 4.95 | 1.02 | 1.32 | 0.76 | 1.10 | 0.88 | 1.13 |
| 5.05 | 1.00 | 1.24 | 0.72 | 1.02 | 0.88 | 1.19 |
| 5.15 | 0.99 | 1.17 | 0.73 | 0.96 | 0.88 | 1.18 |
| 5.25 | 0.96 | 1.11 | 0.76 | 0.94 | 0.87 | 1.19 |
| 5.35 | 0.99 | 1.09 | 0.73 | 0.90 | 0.84 | 1.26 |
| 5.45 | 1.02 | 1.07 | 0.74 | 0.89 | 0.82 | 1.26 |
| 5.55 | 1.06 | 1.06 | 0.77 | 0.91 | 0.80 | 1.32 |
| 5.65 | 1.10 | 1.08 | 0.79 | 0.93 | 0.77 | 1.29 |
| 5.75 | 1.13 | 1.11 | 0.81 | 0.98 | 0.78 | 1.36 |
| 5.85 | 1.17 | 1.13 | 0.82 | 1.04 | 0.78 | 1.32 |
| 5.95 | 1.17 | 1.14 | 0.85 | 1.12 | 0.76 | 1.35 |

At 1580 K:

| r (Å) | Si–Si | Si–Ni | Si–In | Ni–Ni | Ni–In | In–In |
| --- | --- | --- | --- | --- | --- | --- |
| 1.85 | 0 | 0.01 | 0 | 0 | 0 | 0 |
| 1.95 | 0 | 0.18 | 0 | 0 | 0 | 0 |
| 2.05 | 0.02 | 1.33 | 0 | 0.02 | 0 | 0 |
| 2.15 | 0.19 | 3.56 | 0 | 0.16 | 0 | 0 |
| 2.25 | 0.75 | 5.45 | 0 | 0.75 | 0.06 | 0 |
| 2.35 | 1.47 | 5.35 | 0.05 | 1.64 | 0.38 | 0 |
| 2.45 | 1.93 | 4.34 | 0.19 | 2.45 | 0.84 | 0.05 |
| 2.55 | 2.01 | 3.01 | 0.45 | 2.88 | 1.20 | 0.22 |
| 2.65 | 1.93 | 2.11 | 0.73 | 2.74 | 1.34 | 0.80 |
| 2.75 | 1.78 | 1.46 | 0.92 | 2.38 | 1.25 | 1.58 |
| 2.85 | 1.67 | 1.08 | 1.05 | 1.91 | 1.08 | 2.32 |
| 2.95 | 1.45 | 0.83 | 1.03 | 1.49 | 0.88 | 2.93 |
| 3.05 | 1.35 | 0.68 | 1.01 | 1.20 | 0.72 | 3.05 |
| 3.15 | 1.30 | 0.63 | 0.93 | 0.93 | 0.61 | 3.07 |
| 3.25 | 1.28 | 0.58 | 0.86 | 0.86 | 0.51 | 2.78 |
| 3.35 | 1.22 | 0.58 | 0.81 | 0.81 | 0.43 | 2.58 |
| 3.45 | 1.24 | 0.61 | 0.75 | 0.84 | 0.41 | 2.29 |
| 3.55 | 1.27 | 0.66 | 0.70 | 0.87 | 0.40 | 2.03 |
| 3.65 | 1.31 | 0.76 | 0.67 | 0.99 | 0.39 | 1.77 |
| 3.75 | 1.32 | 0.86 | 0.64 | 1.10 | 0.40 | 1.68 |
| 3.85 | 1.36 | 0.96 | 0.62 | 1.29 | 0.43 | 1.47 |
| 3.95 | 1.31 | 1.06 | 0.63 | 1.41 | 0.44 | 1.40 |
| 4.05 | 1.35 | 1.19 | 0.59 | 1.57 | 0.48 | 1.31 |
| 4.15 | 1.32 | 1.34 | 0.62 | 1.64 | 0.51 | 1.19 |
| 4.25 | 1.34 | 1.40 | 0.62 | 1.75 | 0.56 | 1.19 |
| 4.35 | 1.38 | 1.45 | 0.63 | 1.74 | 0.61 | 1.13 |
| 4.45 | 1.35 | 1.49 | 0.66 | 1.66 | 0.66 | 1.11 |
| 4.55 | 1.31 | 1.51 | 0.68 | 1.60 | 0.72 | 1.08 |
| 4.65 | 1.25 | 1.51 | 0.71 | 1.47 | 0.75 | 1.07 |
| 4.75 | 1.18 | 1.47 | 0.73 | 1.36 | 0.81 | 1.09 |
| 4.85 | 1.14 | 1.39 | 0.75 | 1.25 | 0.83 | 1.08 |
| 4.95 | 1.05 | 1.31 | 0.75 | 1.17 | 0.83 | 1.12 |
| 5.05 | 1.03 | 1.24 | 0.75 | 1.09 | 0.82 | 1.15 |
| 5.15 | 0.99 | 1.17 | 0.76 | 1.03 | 0.85 | 1.23 |
| 5.25 | 0.99 | 1.13 | 0.75 | 0.97 | 0.84 | 1.25 |
| 5.35 | 0.98 | 1.10 | 0.77 | 0.94 | 0.81 | 1.25 |
| 5.45 | 1.00 | 1.08 | 0.77 | 0.97 | 0.82 | 1.25 |
| 5.55 | 1.02 | 1.08 | 0.79 | 0.96 | 0.79 | 1.31 |
| 5.65 | 1.10 | 1.09 | 0.78 | 0.99 | 0.80 | 1.31 |
| 5.75 | 1.11 | 1.10 | 0.80 | 1.03 | 0.79 | 1.34 |
| 5.85 | 1.12 | 1.11 | 0.83 | 1.06 | 0.78 | 1.36 |
| 5.95 | 1.16 | 1.15 | 0.83 | 1.12 | 0.77 | 1.33 |

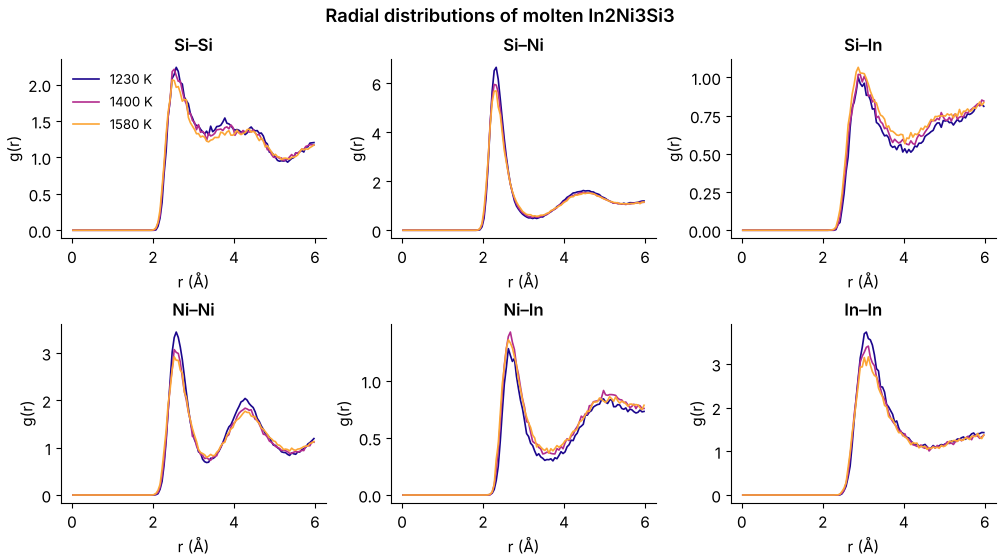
The radial distribution of each pair of elements in molten In2Ni3Si3, at 1230, 1400 and 1580 K.

The number of neighbours is the integral of 4πr²ρ g(r) out to the minimum after the first peak, on the finer steps. A peak under 0.8 doesn't count, and a pair is left out unless g(r), smoothed, then falls to under 1 and under 0.6 of the peak within the range gathered.

| T (K) | Pair | Peak (Å) | Height | Minimum (Å) | Of the second round the first | Of the first round the second |
| --- | --- | --- | --- | --- | --- | --- |
| 1230 | Si–Ni | 2.33 | 6.6 | 3.25 | 5.31 | 5.31 |
| 1400 | Si–Ni | 2.27 | 5.9 | 3.25 | 5.10 | 5.10 |
| 1580 | Si–Ni | 2.33 | 5.7 | 3.35 | 5.16 | 5.16 |
| 1230 | Si–In | 2.88 | 1.0 | 4.10 | 2.21 | 3.32 |
| 1400 | Si–In | 2.88 | 1.0 | 4.15 | 2.42 | 3.63 |
| 1580 | Si–In | 2.88 | 1.1 | 4.05 | 2.36 | 3.54 |
| 1230 | Ni–Ni | 2.58 | 3.4 | 3.35 | 4.25 | 4.25 |
| 1400 | Ni–Ni | 2.53 | 3.1 | 3.40 | 4.11 | 4.11 |
| 1580 | Ni–Ni | 2.53 | 2.9 | 3.40 | 4.12 | 4.12 |
| 1230 | Ni–In | 2.62 | 1.3 | 3.65 | 1.36 | 2.03 |
| 1400 | Ni–In | 2.68 | 1.4 | 3.70 | 1.61 | 2.41 |
| 1580 | Ni–In | 2.62 | 1.4 | 3.65 | 1.56 | 2.34 |

The same integral, out to about a covalent bond's length, shows bonds between elements that were given negative nominal charges, which those charges don't allow for. The crystal's are counted for as many atoms. All runs began from one melt, so any beyond the crystal's may have formed while that was made.

| T (K) | Pair | Within (Å) | Bonds in the box |
| --- | --- | --- | --- |
| crystal at rest | Si–Si | 2.55 | 0.0 |
| 1230 | Si–Si | 2.55 | 59.0 |
| 1400 | Si–Si | 2.55 | 61.7 |
| 1580 | Si–Si | 2.55 | 61.0 |

## Diffusion

The mean squared displacement of Si, in Å²:

| Time (ps) | 1230 K | 1400 K | 1580 K |
| --- | --- | --- | --- |
| 0.1 | 0.30 | 0.37 | 0.44 |
| 0.2 | 0.49 | 0.65 | 0.81 |
| 0.3 | 0.65 | 0.89 | 1.14 |
| 0.4 | 0.80 | 1.13 | 1.46 |
| 0.7 | 1.21 | 1.78 | 2.39 |
| 1.2 | 1.84 | 2.79 | 3.87 |
| 1.9 | 2.71 | 4.13 | 5.84 |
| 3.1 | 4.15 | 6.38 | 9.11 |
| 5.0 | 6.44 | 9.74 | 14.22 |
| 7.5 | 9.44 | 14.40 | 20.75 |
| 10.0 | 12.27 | 18.86 | 27.00 |
| 12.5 | 15.07 | 23.55 | 33.27 |
| 15.0 | 17.96 | 28.00 | 39.69 |
| 17.5 | 20.83 | 32.33 | 45.82 |
| 20.0 | 23.75 | 36.52 | 52.03 |

The mean squared displacement of Ni, in Å²:

| Time (ps) | 1230 K | 1400 K | 1580 K |
| --- | --- | --- | --- |
| 0.1 | 0.25 | 0.31 | 0.35 |
| 0.2 | 0.44 | 0.58 | 0.71 |
| 0.3 | 0.58 | 0.82 | 1.02 |
| 0.4 | 0.71 | 1.04 | 1.33 |
| 0.7 | 1.08 | 1.66 | 2.22 |
| 1.2 | 1.64 | 2.64 | 3.61 |
| 1.9 | 2.37 | 3.95 | 5.48 |
| 3.1 | 3.64 | 6.15 | 8.61 |
| 5.0 | 5.63 | 9.55 | 13.45 |
| 7.5 | 8.20 | 14.20 | 20.18 |
| 10.0 | 10.74 | 18.69 | 26.76 |
| 12.5 | 13.24 | 23.33 | 33.39 |
| 15.0 | 15.88 | 28.22 | 40.17 |
| 17.5 | 18.62 | 32.89 | 46.82 |
| 20.0 | 21.05 | 37.59 | 53.87 |

The mean squared displacement of In, in Å²:

| Time (ps) | 1230 K | 1400 K | 1580 K |
| --- | --- | --- | --- |
| 0.1 | 0.21 | 0.24 | 0.27 |
| 0.2 | 0.55 | 0.64 | 0.74 |
| 0.3 | 0.88 | 1.03 | 1.20 |
| 0.4 | 1.19 | 1.40 | 1.67 |
| 0.7 | 2.03 | 2.45 | 3.04 |
| 1.2 | 3.34 | 4.11 | 5.26 |
| 1.9 | 5.11 | 6.31 | 8.30 |
| 3.1 | 8.16 | 10.02 | 13.39 |
| 5.0 | 12.93 | 15.68 | 21.23 |
| 7.5 | 19.16 | 23.33 | 31.13 |
| 10.0 | 25.18 | 30.50 | 40.87 |
| 12.5 | 30.86 | 37.99 | 50.38 |
| 15.0 | 36.78 | 45.58 | 59.83 |
| 17.5 | 42.36 | 52.07 | 69.98 |
| 20.0 | 47.67 | 59.24 | 78.32 |

D is a sixth of the slope between a tenth and four tenths of the run, with an error from resampling the atoms. The table has it in 10⁻⁵ cm²/s, which is a tenth of an Å²/ps.

| Element | 1230 K | 1400 K | 1580 K |
| --- | --- | --- | --- |
| Si | 1.91 ± 0.11 | 2.98 ± 0.16 | 4.19 ± 0.26 |
| Ni | 1.72 ± 0.11 | 3.11 ± 0.17 | 4.46 ± 0.27 |
| In | 3.85 ± 0.26 | 4.83 ± 0.33 | 6.36 ± 0.43 |

## Viscosity

The viscosity is V/kT times the integral of a shear stress's correlation with itself. Five independent shear stresses were followed, each in two halves of the run, and the error is the standard error of those ten. The table has the integral in mPa s against its upper limit.

| Limit (ps) | 1230 K | 1400 K | 1580 K |
| --- | --- | --- | --- |
| 0.2 | 2.63 ± 0.18 | 2.26 ± 0.19 | 1.96 ± 0.12 |
| 0.4 | 3.20 ± 0.36 | 2.67 ± 0.35 | 2.19 ± 0.21 |
| 0.6 | 3.61 ± 0.51 | 2.88 ± 0.49 | 2.33 ± 0.27 |
| 0.8 | 3.94 ± 0.64 | 3.10 ± 0.59 | 2.45 ± 0.33 |
| 1.0 | 4.41 ± 0.74 | 3.45 ± 0.73 | 2.51 ± 0.40 |
| 1.2 | 4.69 ± 0.90 | 3.55 ± 0.86 | 2.68 ± 0.53 |
| 1.4 | 4.96 ± 1.04 | 3.56 ± 0.93 | 2.88 ± 0.66 |
| 1.6 | 5.29 ± 1.19 | 3.66 ± 1.03 | 2.94 ± 0.76 |
| 1.8 | 5.75 ± 1.36 | 3.86 ± 1.10 | 3.01 ± 0.87 |
| 2.0 | 5.94 ± 1.51 | 4.08 ± 1.14 | 3.07 ± 0.90 |
| 2.2 | 6.06 ± 1.63 | 4.25 ± 1.18 | 3.26 ± 0.92 |
| 2.4 | 6.12 ± 1.74 | 4.28 ± 1.18 | 3.37 ± 0.99 |
| 2.6 | 6.19 ± 1.83 | 4.39 ± 1.18 | 3.55 ± 1.06 |
| 2.8 | 6.27 ± 1.84 | 4.60 ± 1.19 | 3.83 ± 1.14 |
| 3.0 | 6.25 ± 1.86 | 4.60 ± 1.21 | 3.89 ± 1.20 |
| 3.2 | 6.35 ± 1.93 | 4.61 ± 1.27 | 3.99 ± 1.26 |
| 3.4 | 6.42 ± 1.97 | 4.66 ± 1.29 | 3.97 ± 1.31 |
| 3.6 | 6.65 ± 2.06 | 4.78 ± 1.32 | 4.01 ± 1.34 |
| 3.8 | 6.92 ± 2.10 | 4.86 ± 1.35 | 4.12 ± 1.41 |
| 4.0 | 7.18 ± 2.20 | 4.98 ± 1.40 | 4.39 ± 1.49 |

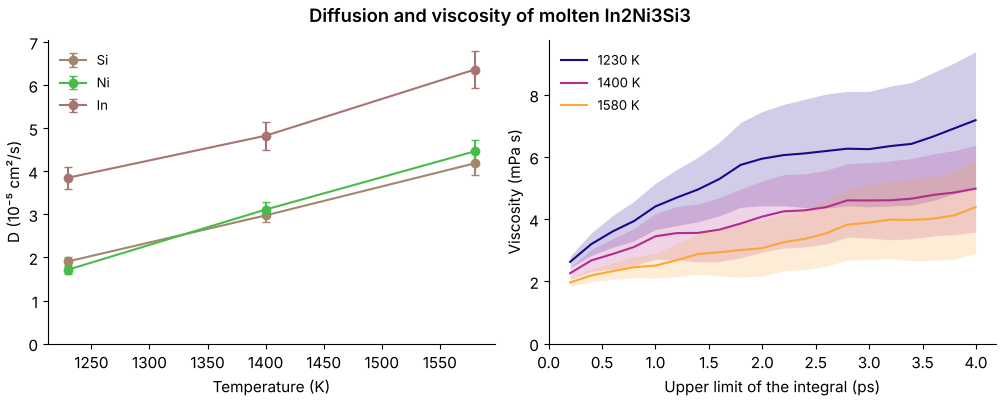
Each element's diffusion coefficient in molten In2Ni3Si3 against temperature (left), and the Green–Kubo integral of its shear stress with its standard error (right). Its noise grows with the limit, so a viscosity is read from the first stretch that rises by under 15%, if there is one, and leaves out any later drift.

Noise grows with the limit, so the value taken is the mean over the first stretch, from 0.6, 1, 1.4 or 2 ps to twice that, in which the integral rises by under 15%. Half that stretch's change is added to its error in quadrature. Failing such a stretch the last is used, and gives only a lower limit if the rise is larger than the error. At 1230 K it is 6.40 ± 1.98 mPa s, from 2 to 4 ps. At 1400 K it is 4.55 ± 1.32 mPa s, from 2 to 4 ps. At 1580 K it is 3.77 ± 1.36 mPa s, from 2 to 4 ps.
